# Charges and bonding: CeTm3Ga2, polymorph F1

CeTm3Ga2 is treated as an alloy, with no charges.

Values are for ordering F1-1 (P21/m) alone. It stands for 64% of this polymorph's weight at 300 K, which includes any orderings that have no DFT of their own.

Bader's analysis divides space at the surfaces across which the electron density has no gradient, so that each nucleus has a basin. The basins were found in the density of all electrons, rebuilt from the projector-augmented waves, with the weights of Yu and Trinkle in critic2. The smooth valence density was then added up in them, since a grid can't resolve the cusps at the nuclei.

The cell has 24 atoms, and these vectors in Å, which fix the axes x, y and z and all fractional coordinates: a₁ = (0.0000, -4.7382, 0.0000); a₂ = (-9.4529, 0.0000, 0.0000); a₃ = (0.6455, 0.0000, -13.0939). The 4f electrons of Tm are kept in the core, so their levels, moments and transitions are left out. The density is that of r²SCAN+rVV10 in VASP at 600 eV, on a 7×4×3 mesh of k-points, and is tabulated on a grid of 80×160×240 points. A Hubbard U − J of 5.4 eV on the f shell of Ce is added, as calculated in VASP for this composition, from linear response, and the structure is kept as it was relaxed, without a U and with the relaxation's own spins. That relaxation ended with no gap. The spins are parallel, as in the relaxation, which need not be the lowest order.

```
       N       E                     dE             d eps       ncg     rms          rms(c)
DAV:   1    -0.638442387187E+03   -0.63844E+03   -0.89823E-04 23100   0.730E-02    0.726E-02
DAV:   2    -0.638442368590E+03    0.18598E-04   -0.76298E-05 16280   0.446E-02    0.683E-02
DAV:   3    -0.638442365037E+03    0.35529E-05   -0.27155E-05 13680   0.250E-02    0.623E-02
DAV:   4    -0.638442370622E+03   -0.55855E-05   -0.33192E-05 13710   0.234E-02    0.505E-02
DAV:   5    -0.638442388601E+03   -0.17979E-04   -0.49372E-05 14680   0.229E-02
   1 F= -.63844239E+03 E0= -.63840485E+03  d E =-.750871E-01  mag=     5.4138
```

This is critic2's table, with the atoms in order of atomic number. Volumes are in bohr³, each of 0.14818 Å³. The last column has the valence electrons in each basin, and the columns cp, ncp and mult, which label the sites, aren't used. Nor are Pop and Lap, the sums of the whole density and its Laplacian, which the cusps spoil.

```
* Integrated atomic properties
# Integrable properties 1 to 4
# Id   cp   ncp   Name  Z   mult     Volume            Pop             Lap          electrons
  1    1    1      Ga   31  --   2.13048501E+02  3.33937435E+01 -2.84828325E+01  1.49785449E+01
  2    2    2      Ga   31  --   2.05582487E+02  3.21897826E+01  2.36712455E+00  1.49479766E+01
  3    3    1      Ga   31  --   2.13048501E+02  3.33937435E+01 -2.84828325E+01  1.49785449E+01
  4    4    2      Ga   31  --   2.05582487E+02  3.21897826E+01  2.36712456E+00  1.49479766E+01
  5    5    3      Ga   31  --   2.03223220E+02  3.27318101E+01  1.76327751E+01  1.48410317E+01
  6    6    4      Ga   31  --   2.15635444E+02  3.22368118E+01  3.28619432E+01  1.51193923E+01
  7    7    3      Ga   31  --   2.03223220E+02  3.27318101E+01  1.76327751E+01  1.48410317E+01
  8    8    4      Ga   31  --   2.15635444E+02  3.22368118E+01  3.28619435E+01  1.51193923E+01
  9    9    5      Ce   58  --   1.70149211E+02  5.84517539E+01 -1.19081007E+01  1.13410563E+01
  10   10   6      Ce   58  --   1.66708615E+02  5.67241143E+01 -5.57012856E-01  1.12292980E+01
  11   11   6      Ce   58  --   1.66708615E+02  5.67241143E+01 -5.57012857E-01  1.12292980E+01
  12   12   5      Ce   58  --   1.70149211E+02  5.84517539E+01 -1.19081004E+01  1.13410563E+01
  13   13   7      Tm   69  --   1.34495122E+02  6.58182133E+01 -2.13672335E+00  7.89919435E+00
  14   14   8      Tm   69  --   1.39290826E+02  6.73386104E+01 -1.23773112E+00  8.04816656E+00
  15   15   9      Tm   69  --   1.33268509E+02  6.80963840E+01  1.85905460E-01  7.86894854E+00
  16   16   7      Tm   69  --   1.34495122E+02  6.58182133E+01 -2.13672332E+00  7.89919435E+00
  17   17   10     Tm   69  --   1.32053237E+02  6.74386829E+01 -3.96995011E-01  7.89990465E+00
  18   18   8      Tm   69  --   1.39290826E+02  6.73386104E+01 -1.23773109E+00  8.04816656E+00
  19   19   11     Tm   69  --   1.36847104E+02  7.08646516E+01  1.05225535E+00  7.98798346E+00
  20   20   12     Tm   69  --   1.28567888E+02  2.84651361E+02 -9.38060837E+00  7.83850353E+00
  21   21   12     Tm   69  --   1.28567888E+02  2.84651361E+02 -9.38060846E+00  7.83850353E+00
  22   22   11     Tm   69  --   1.36847104E+02  7.08646516E+01  1.05225535E+00  7.98798346E+00
  23   23   9      Tm   69  --   1.33268509E+02  6.80963840E+01  1.85905455E-01  7.86894854E+00
  24   24   10     Tm   69  --   1.32053237E+02  6.74386829E+01 -3.96995002E-01  7.89990465E+00
------------------------------------------------------------------------------------------------
  Sum                            3.95774033E+03  1.73987184E+03 -5.04087549E-10  2.60000002E+02
```

critic2 took 5.5 s, reading the grids included, with 16 threads (AMD EPYC).

The basins hold 260.000 of the cell's 260 valence electrons, and fill 586.48 of its 586.48 Å³. An atom's charge is the valence count that the calculation gives it, less the electrons N in its basin. Its radius is that of a sphere of the basin's volume.

The moments are sums of VASP's spin density in soft-edged spheres round the atoms, as large as can be without overlapping (radii Ce 1.36 Å). They miss the spin between the spheres, so they can lie below VASP's projected moments.

| Site | Atoms | Fractional position | Valence | N | Charge (e) | Volume (Å³) | Radius (Å) | Moment in a sphere (μB) |
| --- | --- | --- | --- | --- | --- | --- | --- | --- |
| Ce1 | 2 | 0.750 0.673 0.217 | 12 | 11.341 | +0.659 | 25.21 | 1.82 | +1.07, +1.07 |
| Ce2 | 2 | 0.250 0.562 0.098 | 12 | 11.229 | +0.771 | 24.70 | 1.81 | +1.06, +1.06 |
| Tm1 | 2 | 0.250 0.923 0.343 | 9 | 7.899 | +1.101 | 19.93 | 1.68 | +0.05, +0.05 |
| Tm2 | 2 | 0.750 0.793 0.477 | 9 | 8.048 | +0.952 | 20.64 | 1.70 | +0.04, +0.04 |
| Tm3 | 2 | 0.750 0.814 0.978 | 9 | 7.869 | +1.131 | 19.75 | 1.68 | +0.01, +0.01 |
| Tm4 | 2 | 0.750 0.427 0.417 | 9 | 7.900 | +1.100 | 19.57 | 1.67 | +0.01, +0.01 |
| Tm5 | 2 | 0.250 0.287 0.274 | 9 | 7.988 | +1.012 | 20.28 | 1.69 | +0.01, +0.01 |
| Tm6 | 2 | 0.750 0.056 0.179 | 9 | 7.838 | +1.162 | 19.05 | 1.66 | +0.01, +0.01 |
| Ga1 | 2 | 0.750 0.106 0.890 | 13 | 14.979 | -1.979 | 31.57 | 1.96 | -0.01, -0.01 |
| Ga2 | 2 | 0.750 0.397 0.643 | 13 | 14.948 | -1.948 | 30.46 | 1.94 | -0.02, -0.02 |
| Ga3 | 2 | 0.250 0.648 0.859 | 13 | 14.841 | -1.841 | 30.11 | 1.93 | -0.01, -0.01 |
| Ga4 | 2 | 0.250 0.891 0.599 | 13 | 15.119 | -2.119 | 31.95 | 1.97 | 0.00, 0.00 |

For an error bar the charges were found again in r²SCAN+U with lighter settings: 500 eV, a 2×1×1 mesh, a grid of 72×144×180 points and no rVV10.

```
* Integrated atomic properties
# Integrable properties 1 to 4
# Id   cp   ncp   Name  Z   mult     Volume            Pop             Lap          electrons
  1    1    1      Ga   31  --   2.13207476E+02  3.37677862E+01  1.42498201E+00  1.49929577E+01
  2    2    2      Ga   31  --   2.07189407E+02  3.38569189E+01  6.99217498E+00  1.49864407E+01
  3    3    1      Ga   31  --   2.13207476E+02  3.37677862E+01  1.42498201E+00  1.49929577E+01
  4    4    2      Ga   31  --   2.07189407E+02  3.38569189E+01  6.99217497E+00  1.49864407E+01
  5    5    3      Ga   31  --   2.04433648E+02  3.17941845E+01 -9.98981365E+00  1.48699695E+01
  6    6    4      Ga   31  --   2.16788095E+02  3.38820018E+01  2.82778742E-01  1.51586041E+01
  7    7    3      Ga   31  --   2.04433648E+02  3.17941845E+01 -9.98981363E+00  1.48699695E+01
  8    8    4      Ga   31  --   2.16788095E+02  3.38820018E+01  2.82778743E-01  1.51586041E+01
  9    9    5      Ce   58  --   1.68889240E+02  1.98944877E+02  8.08084880E+00  1.13209290E+01
  10   10   6      Ce   58  --   1.67651009E+02  5.75988038E+01  1.64310744E-01  1.12583326E+01
  11   11   6      Ce   58  --   1.67651009E+02  5.75988038E+01  1.64310742E-01  1.12583326E+01
  12   12   5      Ce   58  --   1.68889240E+02  1.98944877E+02  8.08084861E+00  1.13209290E+01
  13   13   7      Tm   69  --   1.32706331E+02  7.65248880E+01 -2.74221394E+00  7.85212571E+00
  14   14   8      Tm   69  --   1.41620722E+02  1.13178007E+02 -2.22666028E+00  8.07776690E+00
  15   15   9      Tm   69  --   1.33295702E+02  7.34162996E+01  2.60670505E+00  7.86610376E+00
  16   16   7      Tm   69  --   1.32706331E+02  7.65248880E+01 -2.74221394E+00  7.85212571E+00
  17   17   10     Tm   69  --   1.30787459E+02  6.75492267E+01 -3.53603449E+00  7.86193338E+00
  18   18   8      Tm   69  --   1.41620722E+02  1.13178007E+02 -2.22666034E+00  8.07776690E+00
  19   19   11     Tm   69  --   1.35720308E+02  6.60803406E+01  4.61791295E+00  7.97173422E+00
  20   20   12     Tm   69  --   1.26580768E+02  7.37429223E+01 -5.67499091E+00  7.78309413E+00
  21   21   12     Tm   69  --   1.26580768E+02  7.37429223E+01 -5.67499088E+00  7.78309413E+00
  22   22   11     Tm   69  --   1.35720308E+02  6.60803406E+01  4.61791296E+00  7.97173422E+00
  23   23   9      Tm   69  --   1.33295702E+02  7.34162996E+01  2.60670525E+00  7.86610376E+00
  24   24   10     Tm   69  --   1.30787459E+02  6.75492267E+01 -3.53603449E+00  7.86193338E+00
------------------------------------------------------------------------------------------------
  Sum                            3.95774033E+03  1.72067251E+03 -4.29188685E-10  2.59999983E+02
```

critic2 took 5.6 s, reading the grids included, with 16 threads (Intel(R) Xeon(R) Processor @ 2.80GHz).

Then they were found with those settings in the hybrid HSE06, with no U.

```
       N       E                     dE             d eps       ncg     rms          rms(c)
DAV:   1    -0.126802110584E+03   -0.12680E+03   -0.81659E+00  1928   0.981E+00    0.642E+00
DAV:   2    -0.126911580878E+03   -0.10947E+00   -0.82297E-01  1944   0.430E+00    0.626E+00
DAV:   3    -0.126917367341E+03   -0.57865E-02   -0.14311E-01  2128   0.130E+00    0.563E+00
DAV:   4    -0.126917926590E+03   -0.55925E-03   -0.28595E-02  2000   0.621E-01    0.446E+00
DAV:   5    -0.126915443279E+03    0.24833E-02   -0.99457E-03  1872   0.395E-01    0.358E+00
DAV:   6    -0.126915624397E+03   -0.18112E-03   -0.62301E-03  1688   0.244E-01    0.287E+00
DAV:   7    -0.126915852729E+03   -0.22833E-03   -0.23757E-03  1104   0.183E-01    0.220E+00
DAV:   8    -0.126916118581E+03   -0.26585E-03   -0.24127E-03  1152   0.165E-01    0.175E+00
DAV:   9    -0.126916489124E+03   -0.37054E-03   -0.19452E-03  1056   0.162E-01    0.137E+00
DAV:  10    -0.126916806396E+03   -0.31727E-03   -0.16103E-03  1008   0.146E-01    0.106E+00
DAV:  11    -0.126917089712E+03   -0.28332E-03   -0.14093E-03   952   0.143E-01    0.814E-01
DAV:  12    -0.126917353262E+03   -0.26355E-03   -0.13677E-03   992   0.128E-01    0.641E-01
DAV:  13    -0.126917596627E+03   -0.24337E-03   -0.12037E-03   952   0.124E-01    0.500E-01
DAV:  14    -0.126917824057E+03   -0.22743E-03   -0.11518E-03   960   0.110E-01
   1 F= -.12691782E+03 E0= -.12691621E+03  d E =-.322318E-02  mag=     7.9847
```

```
* Integrated atomic properties
# Integrable properties 1 to 4
# Id   cp   ncp   Name  Z   mult     Volume            Pop             Lap          electrons
  1    1    1      Ga   31  --   2.10202600E+02  3.37046259E+01  7.32687613E-01  1.49311315E+01
  2    2    2      Ga   31  --   2.04623253E+02  3.37996551E+01  3.21510915E+00  1.49302799E+01
  3    3    1      Ga   31  --   2.10202512E+02  3.37046213E+01  7.32421631E-01  1.49311284E+01
  4    4    2      Ga   31  --   2.04623236E+02  3.37996547E+01  3.21497481E+00  1.49302790E+01
  5    5    3      Ga   31  --   2.01602388E+02  3.17316043E+01 -9.91017819E+00  1.48083869E+01
  6    6    4      Ga   31  --   2.13453758E+02  3.38136226E+01 -7.61094828E-02  1.50921795E+01
  7    7    3      Ga   31  --   2.01602414E+02  3.17316058E+01 -9.91018131E+00  1.48083884E+01
  8    8    4      Ga   31  --   2.13453750E+02  3.38136223E+01 -7.61388018E-02  1.50921793E+01
  9    9    5      Ce   58  --   1.70308287E+02  1.98980604E+02  1.87409976E-01  1.13555051E+01
  10   10   6      Ce   58  --   1.69861251E+02  5.76503308E+01  1.53152904E-01  1.13098918E+01
  11   11   6      Ce   58  --   1.69861332E+02  5.76503334E+01  1.53169612E-01  1.13098932E+01
  12   12   5      Ce   58  --   1.70308201E+02  1.98980602E+02  1.85929697E-01  1.13555021E+01
  13   13   7      Tm   69  --   1.34139901E+02  7.65537725E+01 -1.67454417E+00  7.88038322E+00
  14   14   8      Tm   69  --   1.42472486E+02  1.13201378E+02  4.88840113E+00  8.10040252E+00
  15   15   9      Tm   69  --   1.33806048E+02  7.34266311E+01  5.62225709E+00  7.87592559E+00
  16   16   7      Tm   69  --   1.34139960E+02  7.65537737E+01 -1.67463576E+00  7.88038449E+00
  17   17   10     Tm   69  --   1.32677800E+02  6.75834511E+01 -3.89838520E+00  7.89510087E+00
  18   18   8      Tm   69  --   1.42472363E+02  1.13201375E+02  4.88893274E+00  8.10040069E+00
  19   19   11     Tm   69  --   1.37099530E+02  6.61072148E+01  4.51634651E+00  7.99774933E+00
  20   20   12     Tm   69  --   1.28623017E+02  7.37839327E+01 -3.75601826E+00  7.82305944E+00
  21   21   12     Tm   69  --   1.28623003E+02  7.37839323E+01 -3.75532407E+00  7.82305823E+00
  22   22   11     Tm   69  --   1.37099481E+02  6.61072139E+01  4.51643131E+00  7.99774846E+00
  23   23   9      Tm   69  --   1.33806036E+02  7.34266321E+01  5.62275856E+00  7.87592598E+00
  24   24   10     Tm   69  --   1.32677721E+02  6.75834499E+01 -3.89846748E+00  7.89509942E+00
------------------------------------------------------------------------------------------------
  Sum                            3.95774033E+03  1.72067364E+03 -1.24939614E-10  2.59999983E+02
```

The error bar is the root of the sum of the squares of the two changes in each element's mean. It covers the settings and the choice between these two functionals, and not the choice of how to divide space.

| Element | First run (e) | Lighter settings (e) | HSE06 (e) | ± |
| --- | --- | --- | --- | --- |
| Ce | +0.715 | +0.710 | +0.667 | 0.043 |
| Tm | +1.076 | +1.098 | +1.071 | 0.034 |
| Ga | -1.972 | -2.002 | -1.941 | 0.069 |

Hirshfeld's rule divides space otherwise. It shares the density at each point among the atoms in proportion to their free, neutral densities, and usually gives smaller charges. Here it was applied to the smooth valence density of the first run.

```
* Integrated atomic properties
# Integrable properties 1 to 4
# Id   cp   ncp   Name  Z   mult     Volume            Pop             Lap          electrons
  1    1    1      Ga   31  --   1.30353914E+02  3.16322683E+01 -8.90560051E-01  1.31933777E+01
  2    2    2      Ga   31  --   1.28026998E+02  3.04532837E+01 -1.08402292E+00  1.31914827E+01
  3    3    1      Ga   31  --   1.30353914E+02  3.16322683E+01 -8.90560051E-01  1.31933777E+01
  4    4    2      Ga   31  --   1.28026998E+02  3.04532837E+01 -1.08402292E+00  1.31914827E+01
  5    5    3      Ga   31  --   1.28058756E+02  3.10777981E+01 -1.05588771E+00  1.31727638E+01
  6    6    4      Ga   31  --   1.31347756E+02  3.03930789E+01 -8.11889027E-01  1.32421848E+01
  7    7    3      Ga   31  --   1.28058756E+02  3.10777981E+01 -1.05588771E+00  1.31727638E+01
  8    8    4      Ga   31  --   1.31347756E+02  3.03930789E+01 -8.11889027E-01  1.32421848E+01
  9    9    5      Ce   58  --   2.06991148E+02  5.92622055E+01  1.20223411E+00  1.20901500E+01
  10   10   6      Ce   58  --   2.05870700E+02  5.75740772E+01  1.02022934E+00  1.20391255E+01
  11   11   6      Ce   58  --   2.05870700E+02  5.75740772E+01  1.02022934E+00  1.20391255E+01
  12   12   5      Ce   58  --   2.06991148E+02  5.92622055E+01  1.20223411E+00  1.20901500E+01
  13   13   7      Tm   69  --   1.75430908E+02  6.67124642E+01  4.75642467E-01  8.82697478E+00
  14   14   8      Tm   69  --   1.75094672E+02  6.81401898E+01  3.63584054E-01  8.87588392E+00
  15   15   9      Tm   69  --   1.74872823E+02  6.89906930E+01  4.76747845E-01  8.81205379E+00
  16   16   7      Tm   69  --   1.75430908E+02  6.67124642E+01  4.75642467E-01  8.82697478E+00
  17   17   10     Tm   69  --   1.74153067E+02  6.83618513E+01  3.71729439E-01  8.85039070E+00
  18   18   8      Tm   69  --   1.75094672E+02  6.81401898E+01  3.63584054E-01  8.87588392E+00
  19   19   11     Tm   69  --   1.74902970E+02  7.17016763E+01  4.59169746E-01  8.85269098E+00
  20   20   12     Tm   69  --   1.73766453E+02  2.85636334E+02 -5.26977303E-01  8.85292232E+00
  21   21   12     Tm   69  --   1.73766453E+02  2.85636334E+02 -5.26977301E-01  8.85292232E+00
  22   22   11     Tm   69  --   1.74902970E+02  7.17016763E+01  4.59169746E-01  8.85269098E+00
  23   23   9      Tm   69  --   1.74872823E+02  6.89906930E+01  4.76747845E-01  8.81205379E+00
  24   24   10     Tm   69  --   1.74153067E+02  6.83618513E+01  3.71729440E-01  8.85039070E+00
------------------------------------------------------------------------------------------------
  Sum                            3.95774033E+03  1.73987184E+03 -1.12490961E-09  2.60000002E+02
```

critic2 took 15.2 s, reading the grids included, with 16 threads (AMD EPYC).

| Element | Valence | Mean N | Hirshfeld charge (e) | Bader charge (e) |
| --- | --- | --- | --- | --- |
| Ce | 12 | 12.065 | -0.065 | +0.715 |
| Tm | 9 | 8.845 | +0.155 | +1.076 |
| Ga | 13 | 13.200 | -0.200 | -1.972 |

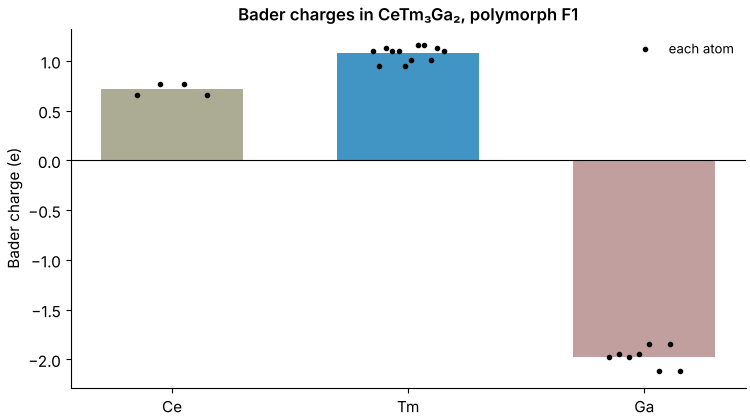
Ordering F1-1 (P21/m). The Bader charge of each atom (dots) and each element's mean (bars).

Neighbours are pairs with no third atom in the sphere that they span, and within 1.2 times either atom's nearest distance, with each distance scaled by the two covalent radii. A contact with under a fifth of the density of the densest one between the same elements is left out, as is one whose line dips twice. Along each pair's straight line the density of all electrons was interpolated, and its least value found. That lies close to the bond critical point of an unbent bond. It is low where closed shells touch, and higher where electrons are shared. Its place divides the distance into two radii.

| Pair | Distance (Å) | In the cell | Least density (e/Å³) | First radius (Å) | Second radius (Å) |
| --- | --- | --- | --- | --- | --- |
| Ce1–Ce2 | 2.993 | 4 | 0.228 | 1.50 | 1.50 |
| Tm6–Ga3 | 2.869 | 2 | 0.236 | 1.41 | 1.46 |
| Tm6–Ga4 | 2.933 | 2 | 0.202 | 1.44 | 1.50 |
| Tm6–Ga1 | 2.941 | 4 | 0.208 | 1.44 | 1.50 |
| Tm2–Ga4 | 2.975 | 4 | 0.196 | 1.46 | 1.52 |
| Tm4–Ga2 | 2.984 | 2 | 0.187 | 1.46 | 1.52 |
| Tm4–Ga4 | 3.000 | 2 | 0.187 | 1.47 | 1.53 |
| Tm3–Ga1 | 3.005 | 4 | 0.189 | 1.47 | 1.53 |
| Tm5–Ga3 | 3.020 | 4 | 0.191 | 1.48 | 1.54 |
| Tm4–Ga2 | 3.024 | 4 | 0.191 | 1.48 | 1.54 |
| Tm1–Ga4 | 3.028 | 4 | 0.189 | 1.48 | 1.54 |
| Tm1–Ga2 | 3.033 | 2 | 0.179 | 1.49 | 1.55 |
| Tm3–Ga1 | 3.046 | 2 | 0.180 | 1.49 | 1.55 |
| Tm1–Ga1 | 3.059 | 2 | 0.171 | 1.50 | 1.56 |
| Tm5–Ga2 | 3.131 | 2 | 0.164 | 1.50 | 1.63 |
| Tm2–Ga4 | 3.204 | 2 | 0.150 | 1.54 | 1.67 |
| Tm3–Ga3 | 3.211 | 4 | 0.158 | 1.51 | 1.70 |
| Tm2–Ga2 | 3.319 | 4 | 0.147 | 1.56 | 1.76 |
| Tm1–Ga4 | 3.376 | 2 | 0.137 | 1.59 | 1.79 |
| Tm5–Ga4 | 3.392 | 4 | 0.141 | 1.56 | 1.83 |
| Ce1–Ga2 | 3.092 | 4 | 0.189 | 1.58 | 1.52 |
| Ce2–Ga1 | 3.130 | 2 | 0.178 | 1.60 | 1.53 |
| Ce1–Ga3 | 3.142 | 2 | 0.193 | 1.63 | 1.51 |
| Ce2–Ga3 | 3.158 | 4 | 0.189 | 1.64 | 1.52 |
| Ce2–Ga3 | 3.281 | 2 | 0.143 | 1.64 | 1.64 |
| Ce2–Ga2 | 3.397 | 2 | 0.150 | 1.70 | 1.70 |
| Ce1–Ga1 | 3.493 | 4 | 0.136 | 1.71 | 1.78 |
| Tm1–Tm2 | 3.229 | 4 | 0.105 | 1.61 | 1.61 |
| Tm4–Tm5 | 3.264 | 4 | 0.101 | 1.63 | 1.63 |
| Tm2–Tm5 | 3.383 | 2 | 0.117 | 1.69 | 1.69 |
| Tm3–Tm5 | 3.396 | 2 | 0.122 | 1.66 | 1.73 |
| Tm3–Tm6 | 3.400 | 2 | 0.101 | 1.70 | 1.70 |
| Tm3–Tm6 | 3.409 | 4 | 0.097 | 1.70 | 1.70 |
| Tm5–Tm6 | 3.416 | 4 | 0.102 | 1.71 | 1.71 |
| Tm4–Tm4 | 3.452 | 2 | 0.100 | 1.73 | 1.73 |
| Tm2–Tm4 | 3.479 | 4 | 0.111 | 1.74 | 1.74 |
| Tm1–Tm6 | 3.481 | 4 | 0.101 | 1.74 | 1.74 |
| Tm1–Tm2 | 3.483 | 2 | 0.089 | 1.74 | 1.74 |
| Tm2–Tm4 | 3.505 | 2 | 0.106 | 1.72 | 1.79 |
| Tm1–Tm5 | 3.608 | 2 | 0.106 | 1.80 | 1.80 |
| Ce1–Tm3 | 3.456 | 2 | 0.119 | 1.83 | 1.62 |
| Ce1–Tm2 | 3.547 | 2 | 0.104 | 1.88 | 1.67 |
| Ce2–Tm5 | 3.555 | 2 | 0.087 | 1.85 | 1.71 |
| Ce1–Tm4 | 3.597 | 2 | 0.089 | 1.91 | 1.69 |
| Ce2–Tm3 | 3.650 | 2 | 0.091 | 1.90 | 1.75 |
| Ce1–Tm6 | 3.677 | 2 | 0.088 | 1.88 | 1.80 |
| Ce1–Tm1 | 3.682 | 4 | 0.097 | 1.91 | 1.77 |
| Ce2–Tm3 | 3.758 | 4 | 0.101 | 1.99 | 1.77 |

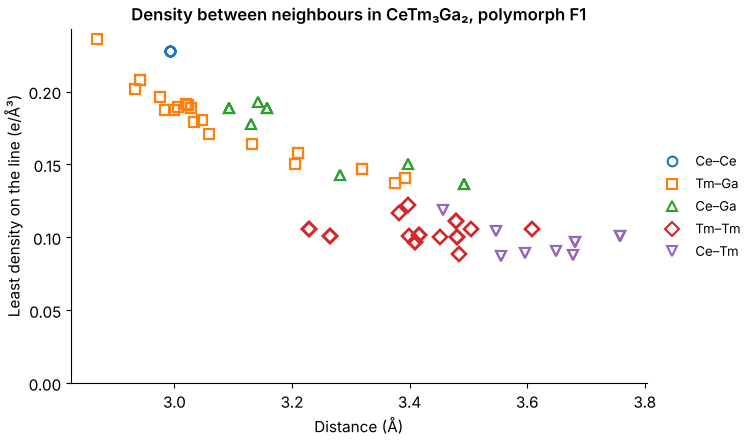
Ordering F1-1 (P21/m). The least electron density on the straight line between each pair of neighbours, against their distance.

This is the density in e/Å³ along the densest contact of each pair of elements, against the share of the way from the first atom to the second.

| Share | Ce–Ce, 2.99 Å | Tm–Ga, 2.87 Å | Ce–Ga, 3.14 Å | Tm–Tm, 3.40 Å | Ce–Tm, 3.46 Å |
| --- | --- | --- | --- | --- | --- |
| 0.15 | 18.2 | 20.2 | 14.4 | 10.3 | 9.4 |
| 0.20 | 5.3 | 6.79 | 4.31 | 3.73 | 3.23 |
| 0.25 | 2.65 | 3.02 | 2.18 | 1.42 | 1.62 |
| 0.30 | 1.5 | 1.35 | 1.17 | 0.551 | 0.798 |
| 0.35 | 0.823 | 0.628 | 0.612 | 0.251 | 0.398 |
| 0.40 | 0.458 | 0.347 | 0.347 | 0.154 | 0.221 |
| 0.45 | 0.283 | 0.252 | 0.232 | 0.128 | 0.149 |
| 0.50 | 0.228 | 0.236 | 0.195 | 0.123 | 0.123 |
| 0.55 | 0.267 | 0.256 | 0.199 | 0.131 | 0.12 |
| 0.60 | 0.417 | 0.304 | 0.232 | 0.161 | 0.141 |
| 0.65 | 0.737 | 0.397 | 0.298 | 0.261 | 0.226 |
| 0.70 | 1.32 | 0.612 | 0.44 | 0.564 | 0.496 |
| 0.75 | 2.27 | 1.26 | 0.834 | 1.44 | 1.3 |
| 0.80 | 4.4 | 3.74 | 2.36 | 3.74 | 3.49 |
| 0.85 | 16 | 14.2 | 9.59 | 10.3 | 9.67 |

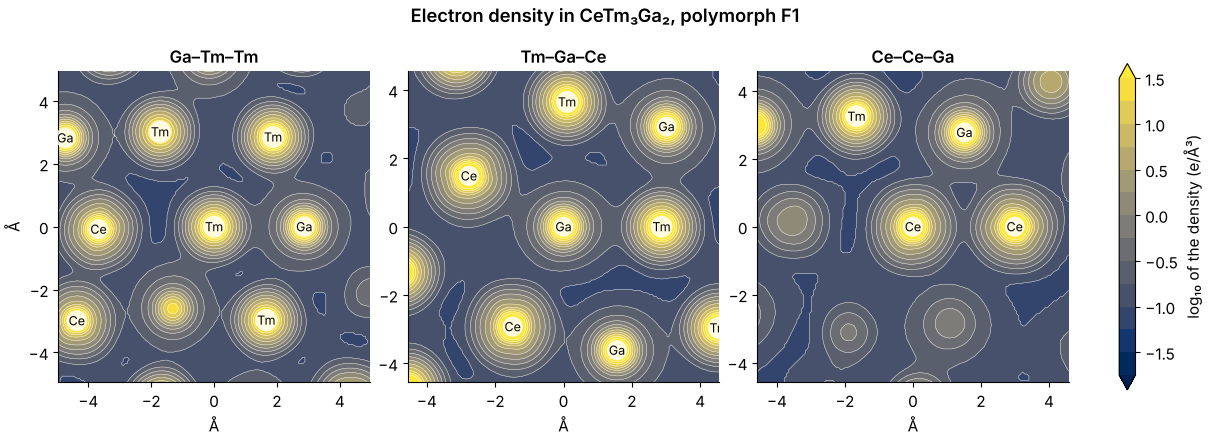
Ordering F1-1 (P21/m). The density of all electrons in planes through Ga–Tm–Tm, Tm–Ga–Ce and Ce–Ce–Ga, with contours a quarter of a decade apart. Atoms within 0.35 Å of a plane are labelled.

The electron localisation function, ELF, is near 1 where electrons pair, 0.5 in a uniform gas, and near 0 between closed shells. It was found from the smooth valence orbitals, as the mean of the two spins', on a grid of 28×60×80 points, so it is only qualitative near a nucleus, and means nothing inside the cores. These are its values along the same lines.

| Share | Ce–Ce | Tm–Ga | Ce–Ga | Tm–Tm | Ce–Tm |
| --- | --- | --- | --- | --- | --- |
| 0.25 | 0.89 | 0.26 | 0.87 | 0.31 | 0.85 |
| 0.30 | 0.86 | 0.28 | 0.81 | 0.23 | 0.73 |
| 0.35 | 0.76 | 0.23 | 0.62 | 0.14 | 0.47 |
| 0.40 | 0.48 | 0.20 | 0.35 | 0.11 | 0.23 |
| 0.45 | 0.18 | 0.22 | 0.22 | 0.16 | 0.16 |
| 0.50 | 0.09 | 0.34 | 0.25 | 0.22 | 0.15 |
| 0.55 | 0.14 | 0.47 | 0.37 | 0.18 | 0.13 |
| 0.60 | 0.38 | 0.47 | 0.46 | 0.13 | 0.10 |
| 0.65 | 0.68 | 0.31 | 0.39 | 0.17 | 0.12 |
| 0.70 | 0.82 | 0.23 | 0.24 | 0.26 | 0.21 |
| 0.75 | 0.87 | 0.21 | 0.22 | 0.34 | 0.31 |

| Pair | Mean ELF where the density is least |
| --- | --- |
| Ce–Ce | 0.09 |
| Tm–Ga | 0.30 |
| Ce–Ga | 0.25 |
| Tm–Tm | 0.15 |
| Ce–Tm | 0.16 |

Its maxima above 0.6 that lie over 0.45 Å from every nucleus mark bonding pairs, lone pairs, or the closed outer shell of an anion or a cation. One this close to a heavy atom can lie inside its core. In a void with almost no density the function is unreliable. This is the highest beside each site.

| Nearest site | ELF | Fractional position | Distance (Å) | Next nearest | Its distance (Å) |
| --- | --- | --- | --- | --- | --- |
| Ce1 | 0.90 | 0.250 0.250 0.775 | 0.73 | Tm6 | 2.98 |
| Ce2 | 0.90 | 0.250 0.517 0.050 | 0.75 | Ga3 | 2.85 |
| Tm2 | 0.74 | 0.750 0.600 0.562 | 2.18 | Ga2 | 2.24 |
| Ga3 | 0.73 | 0.000 0.233 0.150 | 1.64 | Tm5 | 2.05 |
| Tm3 | 0.72 | 0.250 0.383 0.962 | 2.06 | Ce1 | 2.38 |
| Ga1 | 0.72 | 0.750 0.933 0.812 | 1.88 | Tm5 | 2.32 |
| Ga4 | 0.71 | 0.250 0.100 0.675 | 2.17 | Tm2 | 2.29 |
| Ga2 | 0.66 | 0.036 0.383 0.588 | 1.54 | Tm4 | 2.06 |

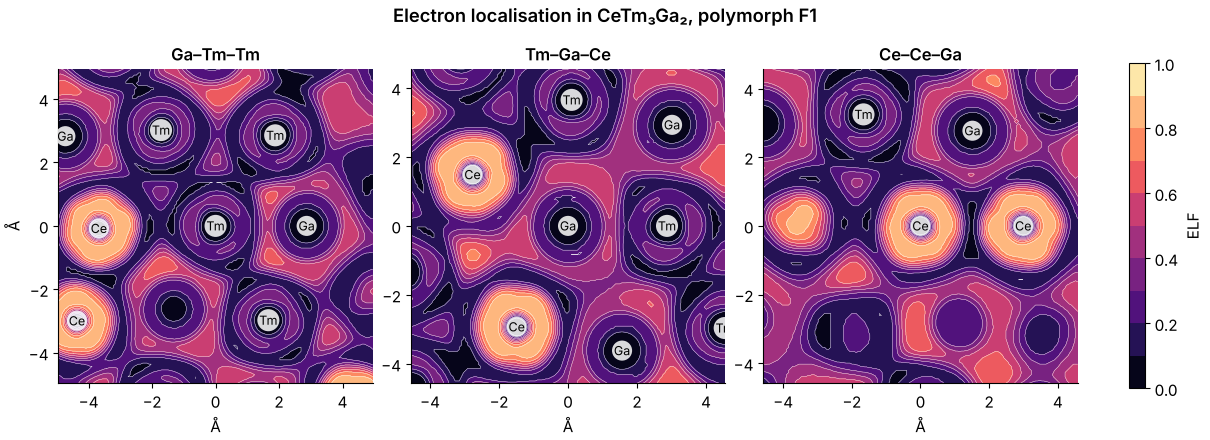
Ordering F1-1 (P21/m). The electron localisation function of the valence electrons in planes through Ga–Tm–Tm, Tm–Ga–Ce and Ce–Ce–Ga. Atoms within 0.35 Å of a plane are labelled, and values inside their cores mean nothing. Any specks or ragged edges where the density is low are numerical noise.

VASP averages an electron's electrostatic energy in the smooth density over a small sphere round each nucleus. Between atoms of one element, a lower energy tends to bind the core electrons more tightly. It isn't a core level, which also feels exchange and correlation, and the true shape of the atom's own shells inside its sphere. So calculated core levels can split by more or less. These are VASP's values in eV, with the atoms in order of atomic number.

```
 average (electrostatic) potential at core
       1-115.1748       2-115.1323       3-115.1748       4-115.1323       5-115.0753
       6-115.1606       7-115.0753       8-115.1606       9 -87.3179      10 -87.3859
      11 -87.3859      12 -87.3179      13 -36.3734      14 -36.1719      15 -36.1788
      16 -36.3734      17 -36.2578      18 -36.1719      19 -36.2026      20 -36.2010
      21 -36.2010      22 -36.2026      23 -36.1788      24 -36.2578
```

| Site | Energy at the core (eV) | Below the element's mean (eV) | Madelung potential of the Bader charges (V) |
| --- | --- | --- | --- |
| Ce1 | -87.318 | -0.03 | -5.45 |
| Ce2 | -87.386 | +0.03 | -6.48 |
| Tm1 | -36.373 | +0.14 | -9.28 |
| Tm2 | -36.172 | -0.06 | -7.75 |
| Tm3 | -36.179 | -0.05 | -9.19 |
| Tm4 | -36.258 | +0.03 | -8.33 |
| Tm5 | -36.203 | -0.03 | -7.24 |
| Tm6 | -36.201 | -0.03 | -9.29 |
| Ga1 | -115.175 | +0.04 | +15.46 |
| Ga2 | -115.132 | 0.00 | +15.07 |
| Ga3 | -115.075 | -0.06 | +14.18 |
| Ga4 | -115.161 | +0.02 | +16.34 |

The Madelung potentials are Ewald sums over point charges at the other nuclei. A higher one binds electrons more tightly, but it leaves out the atom's own charge and the shapes of its neighbours, so it need not follow small shifts. Their energy, E = ½ Σ qV, is -7.69 eV per atom with the Bader charges.

Ordering F1-50 (P1) is left out, because the electrons didn't settle.

Ordering F1-932 (P1) is left out, because it ran out of time.
